# The orderings of YbVPSe2NO13 on framework F1

The nominal charges in YbVPSe2NO13 are Yb +3, V +5, P +5, Se +4, N +5 and O -2. This lists ways in which its elements can be arranged on one framework, each relaxed, atoms and cell together. These energies come from a learned interatomic potential, not from DFT, and are for static structures at zero pressure.

Framework F1 was taken from state S1. In its cell of 38 atoms, N, P and V share sites, which gives 90 arrangements. With the shared sites taken as alike it has space group P1, and 2 symmetry operations map the cell on itself. Symmetry leaves 48 distinct ones, and all were relaxed. In 17 the atoms left the framework as they relaxed.

The mean cell, in Å and degrees: a 7.576, b 8.211, c 9.575, α 77.3, β 108.1, γ 80.3
Its other atoms, in fractional coordinates:
Yb 0.417 0.056 0.050
Yb 0.935 0.046 0.551
Se 0.004 0.871 0.969
Se 0.226 0.634 0.752
Se 0.513 0.880 0.480
Se 0.721 0.639 0.245
O 0.088 0.642 0.049
O 0.176 0.812 0.621
O 0.408 0.047 0.805
O 0.117 0.652 0.320
O 0.521 0.241 0.160
O 0.333 0.368 0.284
O 0.177 0.294 0.904
O 0.407 0.509 0.713
O 0.045 0.549 0.660
O 0.956 0.883 0.796
O 0.715 0.909 0.492
O 0.615 0.179 0.904
O 0.567 0.154 0.668
O 0.575 0.647 0.541
O 0.651 0.824 0.120
O 0.938 0.032 0.315
O 0.648 0.665 0.818
O 0.015 0.230 0.660
O 0.816 0.391 0.767
O 0.699 0.277 0.395
O 0.879 0.521 0.181
O 0.527 0.537 0.155
O 0.418 0.906 0.299
O 0.193 0.923 0.000
O 0.129 0.192 0.399
O 0.035 0.188 0.147
The shared sites:
1 0.536 0.121 0.791
2 0.613 0.542 0.724
3 0.016 0.349 0.754
4 0.061 0.121 0.285
5 0.100 0.535 0.221
6 0.533 0.340 0.255

Each line gives the elements on the shared sites in that order, the space group before relaxing if it isn't P1, the number of arrangements that symmetry makes the same as this one, the relaxed volume in Å³/atom, and the energy in meV per atom above the lowest state of YbVPSe2NO13 that the search found. 

N V N P V P, ×2, 14.02, +70.7
N V P P N V, ×2, 14.84, +91.9
P V V P N N, ×2, 15.16, +125.0, left the framework
P N V V N P, ×2, 14.23, +157.6, left the framework
N V N V P P, ×2, 13.98, +83.3
P V P V N N, ×2, 14.92, +117.9, left the framework
N P V P N V, ×2, 15.15, +103.7
P N V V P N, ×2, 14.41, +157.7, left the framework
N P N V V P, ×2, 13.71, +72.4
N P P V N V, ×2, 15.20, +112.2
P P V N V N, ×2, 14.64, +92.7
N P V N P V, ×1, 14.37, +48.7
N N P P V V, ×2, 14.68, +114.6
N N V P P V, ×2, 14.26, +99.2
P P V V N N, ×2, 15.82, +136.3, left the framework
P N V P V N, ×2, 14.22, +89.4, left the framework
N N P V P V, ×2, 14.68, +63.8, left the framework
P N P V V N, ×2, 14.89, +145.0, left the framework
N V V N P P, ×2, 14.18, +46.2
N P P V V N, ×2, 14.21, +73.5
N V P V N P, ×2, 13.97, +75.0
P V N V P N, ×2, 14.63, +142.6
N P V P V N, ×2, 14.18, +89.6
N V V P N P, ×2, 14.07, +106.0
P N P V N V, ×2, 14.96, +115.9, left the framework
P N N V V P, ×2, 13.77, +103.3, left the framework
N P V V P N, ×2, 13.78, +99.9
P N V P N V, ×1, 13.70, +95.8, left the framework
P V N P V N, ×1, 14.37, +106.9, left the framework
N V P N V P, ×1, 13.77, 0.0
V N V P P N, ×2, 14.27, +139.5, left the framework
N N P V V P, ×2, 14.73, +57.5, left the framework
N V P P V N, ×2, 13.81, +60.8
N N V P V P, ×2, 13.97, +91.0, left the framework
N P N P V V, ×2, 14.07, +101.3
N P V V N P, ×2, 14.09, +79.4, left the framework
N V P V P N, ×2, 14.38, +76.1
N P V N V P, ×2, 14.22, +27.4
N P N V P V, ×2, 14.36, +101.4
N V V P P N, ×2, 14.49, +101.1
P V N V N P, ×2, 14.69, +139.3, left the framework
P P N V V N, ×2, 13.83, +141.3
N N V V P P, ×2, 14.30, +93.5
5 more failed to relax.

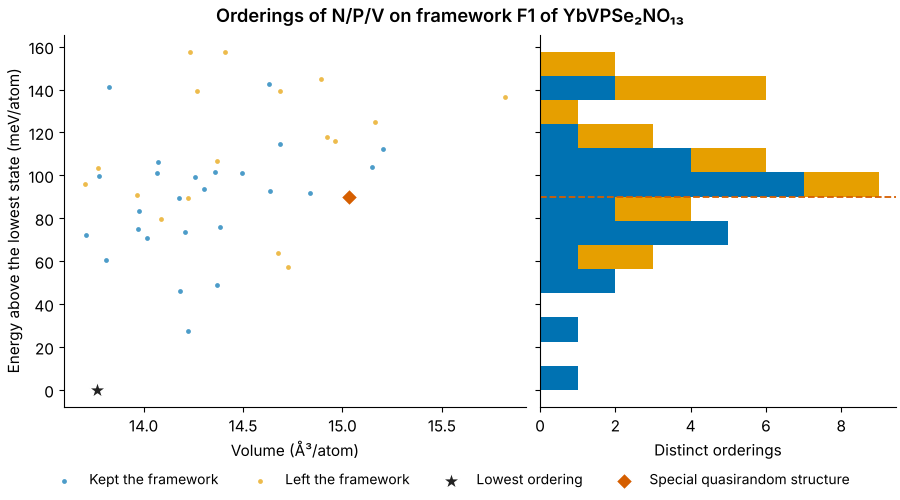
The 43 distinct orderings of N/P/V in the 38-atom cell of framework F1 lie from 0.0 to +157.7 meV/atom once relaxed. The special quasirandom structure lies at +90.1. The mean over all arrangements is +98.1. In 17 the atoms left the framework.
